# Band edges against the vacuum: KSe5Br3N4O3, polymorph S44

The nominal charges in KSe5Br3N4O3 are K +1, Se +4, Br -1, N -3 and O -2.

## Set-up

The slabs are cut from polymorph S44, as DFT relaxed it. The slabs are those of the surface energies, with the same indices.

A crystal's levels have no zero of their own, so a slab ties them to the vacuum. A thin slab's own levels are moved by its faces and by confinement, so the crystal's edges are carried into it instead, by the potential at the cores of the atoms in its middle. The ionisation energy runs from the valence top to the vacuum, and the electron affinity from the conduction bottom. Both depend on the face, through its dipole.

## The crystal

In r²SCAN+rVV10 on a 4×3×2 mesh, VASP printed the potential at each atom's core, and the levels at the k-points of the two edges:

```
 average (electrostatic) potential at core
       1-127.9879       2-128.2036       3-128.1561       4-127.9718       5-128.0886
       6-128.1350       7-128.1057       8-128.0959       9-123.6900      10-124.0119
      11-123.5919      12-123.4371      13-123.3693      14-124.0736      15 -84.6918
      16 -84.3333      17 -62.4080      18 -64.5597      19 -62.6140      20 -62.6158
      21 -64.6709      22 -62.3574      23 -64.4045      24 -62.6685      25 -62.7216
      26 -64.6205      27 -69.0790      28 -69.7578      29 -69.2951      30 -69.9010
      31 -69.8079      32 -69.9517

 k-point     8 :       0.0000    0.0000    0.5000
  band No.  band energies     occupation 
     96      -0.4150      2.00000
     97      -0.1782      2.00000
     98       0.1426      2.00000
     99       1.5523      0.00000
    100       2.1113      0.00000
    101       2.3074      0.00000
```

The highest filled level is 0.143 eV and the lowest empty one 1.552, on the crystal's own zero. The band structure of this state, which has more k-points and is given with its DFT results, found its top 0.013 eV above the mesh's, so at 0.156 eV, and a gap of 1.397.

## The (001) face

The slab has 64 atoms in 2 repeats of the crystal, and as cut is 25.3 Å thick. No thicker one was run in DFT.

This is VASP's electrostatic energy of an electron, averaged over planes, on the slab's own zero. Each pair is a height above the slab's middle in Å and the energy in eV.

```
−19.91 3.228; −19.41 3.229; −18.91 3.229; −18.41 3.229; −17.91 3.229; −17.41 3.229; −16.91 3.230; −16.41 3.230; −15.91 3.230; −15.41 3.230; −14.91 3.229; −14.41 3.223; −13.91 3.178; −13.41 2.872; −12.91 0.810; −12.41 −0.329; −11.91 0.883; −11.41 0.791; −10.91 0.279; −10.41 −2.251; −9.91 −4.964; −9.41 −6.320; −8.91 −4.485; −8.41 −5.464; −7.91 −1.187; −7.41 −0.248; −6.91 −3.150; −6.41 −6.676; −5.91 −6.404; −5.41 −2.600; −4.91 0.258; −4.41 −1.826; −3.91 −5.996; −3.41 −6.499; −2.91 −3.700; −2.41 −0.454; −1.91 −0.058; −1.41 0.462; −0.91 −1.206; −0.41 −1.796; 0.09 −1.522; 0.59 1.007; 1.09 0.362; 1.59 0.401; 2.09 −0.348; 2.59 −3.318; 3.09 −5.981; 3.59 −4.281; 4.09 −5.403; 4.59 −2.604; 5.09 0.895; 5.59 −0.685; 6.09 −4.659; 6.59 −6.266; 7.09 −3.960; 7.59 −0.036; 8.09 0.759; 8.59 −3.204; 9.09 −6.432; 9.59 −4.528; 10.09 −1.144; 10.59 0.690; 11.09 1.209; 11.59 1.902; 12.09 2.018; 12.59 1.516; 13.09 0.386; 13.59 1.475; 14.09 3.934; 14.59 4.325; 15.09 4.382; 15.59 4.390; 16.09 4.391; 16.59 4.391; 17.09 4.390; 17.59 4.390; 18.09 4.390; 18.59 4.389; 19.09 4.389; 19.59 4.389; 20.09 4.389
```

The vacuum level, read 1.5 Å from the cell's edge, is 3.229 eV below the slab and 4.389 above it. It changes by 0.001 eV over the next 0.7 Å inward.

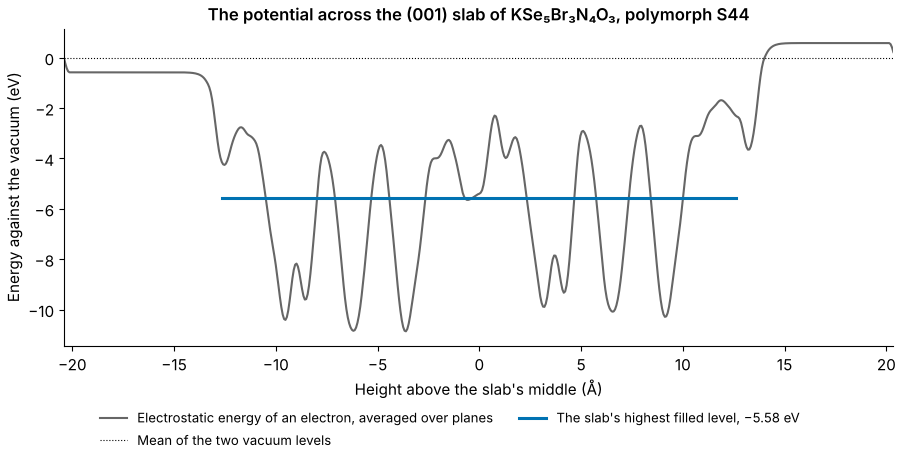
The potential across the (001) slab in r²SCAN+rVV10, with the slab's own highest filled level. The step at the cell's edge is the dipole correction.

VASP printed the potential at each atom's core, and the levels at the k-points of the slab's highest filled one and its lowest empty one:

```
 average (electrostatic) potential at core
       1-130.9669       2-130.6521       3-130.9733       4-130.6479       5-130.4705
       6-130.3478       7-130.3643       8-130.4601       9-130.3982      10-130.4280
      11-130.4249      12-130.4737      13-129.6299      14-129.6174      15-129.6074
      16-129.6298      17-126.2241      18-125.9855      19-126.0308      20-126.3294
      21-126.6223      22-126.6883      23-125.6931      24-125.4887      25-125.5333
      26-125.7699      27-125.9370      28-126.0260      29 -87.0236      30 -87.3779
      31 -86.3989      32 -86.7557      33 -67.0172      34 -67.2124      35 -67.2243
      36 -67.2679      37 -64.9940      38 -65.1652      39 -64.9338      40 -65.1793
      41 -65.2518      42 -65.2150      43 -66.5238      44 -66.6550      45 -66.5956
      46 -66.5942      47 -64.3671      48 -64.5802      49 -64.2395      50 -64.5752
      51 -64.5765      52 -64.5438      53 -71.6754      54 -71.9384      55 -72.5033
      56 -72.5677      57 -72.2832      58 -72.3037      59 -71.2212      60 -71.3896
      61 -71.8370      62 -71.9195      63 -71.6883      64 -71.5899

 k-point     6 :       0.5000    0.3333    0.0000
  band No.  band energies     occupation 
    194      -2.4006      2.00000
    195      -2.0848      2.00000
    196      -1.7729      2.00000
    197      -0.8225      0.00000
    198      -0.5173      0.00000
    199      -0.2981      0.00000

 k-point     1 :       0.0000    0.0000    0.0000
  band No.  band energies     occupation 
    194      -2.3323      2.00000
    195      -2.0522      2.00000
    196      -1.8096      2.00000
    197      -1.0525      0.00000
    198      -0.4963      0.00000
    199      -0.4608      0.00000
```

The potential at each atom's core, in eV, is compared with that at the same site of the crystal. The atoms marked as inner give the shift between the two zeros, and the others show how far the face's influence reaches.

| Atom | Height (Å) | In the slab | In the crystal | Shift | Inner |
| --- | --- | --- | --- | --- | --- |
| N 2 | −12.69 | −130.652 | −128.156 | −2.496 |  |
| N 4 | −12.60 | −130.648 | −128.204 | −2.444 |  |
| N 1 | −12.09 | −130.967 | −128.106 | −2.861 |  |
| N 3 | −11.38 | −130.973 | −128.135 | −2.838 |  |
| Br 53 | −10.40 | −71.675 | −69.079 | −2.596 |  |
| Se 33 | −10.00 | −67.017 | −64.404 | −2.613 |  |
| Se 34 | −9.67 | −67.212 | −64.560 | −2.653 |  |
| O 17 | −9.59 | −126.224 | −123.592 | −2.632 |  |
| O 18 | −9.43 | −125.986 | −123.369 | −2.616 |  |
| Br 54 | −9.12 | −71.938 | −69.295 | −2.643 |  |
| O 19 | −8.70 | −126.031 | −123.437 | −2.594 |  |
| K 29 | −8.44 | −87.024 | −84.333 | −2.690 |  |
| O 20 | −8.33 | −126.329 | −123.690 | −2.639 |  |
| K 30 | −8.31 | −87.378 | −84.692 | −2.686 |  |
| Se 35 | −6.94 | −67.224 | −64.621 | −2.604 | yes |
| O 21 | −6.81 | −126.622 | −124.012 | −2.610 | yes |
| Se 36 | −6.26 | −67.268 | −64.671 | −2.597 | yes |
| O 22 | −6.25 | −126.688 | −124.074 | −2.615 | yes |
| Br 55 | −6.09 | −72.503 | −69.901 | −2.602 | yes |
| Br 56 | −5.88 | −72.568 | −69.952 | −2.616 | yes |
| Se 37 | −5.54 | −64.994 | −62.408 | −2.586 | yes |
| Se 38 | −4.01 | −65.165 | −62.616 | −2.549 | yes |
| Se 39 | −3.88 | −64.934 | −62.357 | −2.576 | yes |
| Se 40 | −3.61 | −65.179 | −62.614 | −2.565 | yes |
| Se 41 | −3.40 | −65.252 | −62.722 | −2.530 | yes |
| Se 42 | −3.29 | −65.215 | −62.669 | −2.547 | yes |
| Br 57 | −2.44 | −72.283 | −69.758 | −2.525 | yes |
| Br 58 | −1.49 | −72.304 | −69.808 | −2.496 | yes |
| N 5 | −0.89 | −130.470 | −128.096 | −2.375 | yes |
| N 6 | −0.56 | −130.348 | −127.972 | −2.376 | yes |
| N 7 | −0.52 | −130.364 | −127.988 | −2.376 | yes |
| N 8 | −0.10 | −130.460 | −128.089 | −2.371 | yes |
| N 9 | 0.10 | −130.398 | −128.106 | −2.292 | yes |
| N 10 | 0.33 | −130.428 | −128.156 | −2.272 | yes |
| N 11 | 1.19 | −130.425 | −128.135 | −2.290 | yes |
| N 12 | 1.37 | −130.474 | −128.204 | −2.270 | yes |
| Br 59 | 2.36 | −71.221 | −69.079 | −2.142 | yes |
| Se 43 | 2.76 | −66.524 | −64.404 | −2.119 | yes |
| Se 44 | 3.05 | −66.655 | −64.560 | −2.095 | yes |
| O 23 | 3.07 | −125.693 | −123.592 | −2.101 | yes |
| O 24 | 3.32 | −125.489 | −123.369 | −2.119 | yes |
| Br 60 | 3.63 | −71.390 | −69.295 | −2.094 | yes |
| O 25 | 4.07 | −125.533 | −123.437 | −2.096 | yes |
| K 31 | 4.23 | −86.399 | −84.333 | −2.066 | yes |
| K 32 | 4.37 | −86.756 | −84.692 | −2.064 | yes |
| O 26 | 4.41 | −125.770 | −123.690 | −2.080 | yes |
| Se 45 | 5.80 | −66.596 | −64.621 | −1.975 | yes |
| O 27 | 5.93 | −125.937 | −124.012 | −1.925 | yes |
| Se 46 | 6.48 | −66.594 | −64.671 | −1.923 | yes |
| O 28 | 6.48 | −126.026 | −124.074 | −1.952 | yes |
| Br 61 | 6.65 | −71.837 | −69.901 | −1.936 | yes |
| Br 62 | 6.86 | −71.919 | −69.952 | −1.968 | yes |
| Se 47 | 7.23 | −64.367 | −62.408 | −1.959 |  |
| Se 48 | 8.82 | −64.580 | −62.616 | −1.964 |  |
| Se 49 | 8.86 | −64.240 | −62.357 | −1.882 |  |
| Se 50 | 9.16 | −64.575 | −62.614 | −1.961 |  |
| Se 51 | 9.35 | −64.576 | −62.722 | −1.855 |  |
| Se 52 | 9.46 | −64.544 | −62.669 | −1.875 |  |
| Br 63 | 10.37 | −71.688 | −69.758 | −1.930 |  |
| Br 64 | 11.35 | −71.590 | −69.808 | −1.782 |  |
| N 14 | 12.33 | −129.617 | −127.972 | −1.646 |  |
| N 16 | 12.89 | −129.630 | −128.089 | −1.541 |  |
| N 13 | 13.34 | −129.630 | −128.096 | −1.534 |  |
| N 15 | 13.37 | −129.607 | −127.988 | −1.620 |  |

The 38 inner atoms' mean shift is −2.297 eV, with a scatter of 0.044 about a slope that, if it went on, would drop 0.69 eV from the middle to a side.

No band edges are taken from this face, since its two sides differ, and its middle holds a field of about 0.05 V/Å, in a slab 25 Å thick. Its own highest filled level lies 5.00 and 6.16 eV under the vacuum below and above.

## The (010) face

The slab has 64 atoms in 2 repeats of the crystal, and as cut is 18.2 Å thick. No thicker one was run in DFT.

This is VASP's electrostatic energy of an electron, averaged over planes, on the slab's own zero. Each pair is a height above the slab's middle in Å and the energy in eV.

```
−16.37 4.424; −15.87 4.424; −15.37 4.424; −14.87 4.424; −14.37 4.424; −13.87 4.424; −13.37 4.424; −12.87 4.424; −12.37 4.423; −11.87 4.422; −11.37 4.416; −10.87 4.384; −10.37 4.217; −9.87 3.305; −9.37 2.299; −8.87 0.906; −8.37 0.185; −7.87 −2.244; −7.37 −4.615; −6.87 −3.765; −6.37 −0.449; −5.87 −0.047; −5.37 −0.454; −4.87 −0.673; −4.37 −2.082; −3.87 −2.205; −3.37 −4.264; −2.87 −4.493; −2.37 −4.757; −1.87 −1.139; −1.37 −0.406; −0.87 −2.183; −0.37 −2.753; 0.13 −1.112; 0.63 −0.776; 1.13 −2.112; 1.63 −4.406; 2.13 −4.319; 2.63 −4.374; 3.13 −3.151; 3.63 −0.678; 4.13 −1.907; 4.63 −1.317; 5.13 −3.353; 5.63 −4.171; 6.13 −6.314; 6.63 −5.777; 7.13 −4.995; 7.63 −1.467; 8.13 −0.493; 8.63 −3.098; 9.13 −3.953; 9.63 −0.818; 10.13 1.562; 10.63 2.018; 11.13 2.106; 11.63 2.123; 12.13 2.126; 12.63 2.127; 13.13 2.127; 13.63 2.126; 14.13 2.126; 14.63 2.126; 15.13 2.126; 15.63 2.126; 16.13 2.126
```

The vacuum level, read 1.5 Å from the cell's edge, is 4.424 eV below the slab and 2.126 above it. It changes by 0.000 eV over the next 0.7 Å inward.

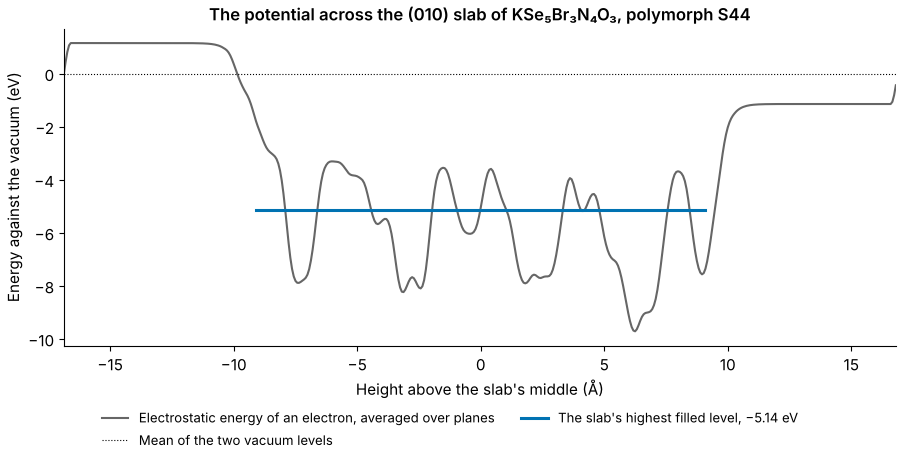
The potential across the (010) slab in r²SCAN+rVV10, with the slab's own highest filled level. The step at the cell's edge is the dipole correction.

VASP printed the potential at each atom's core, and the levels at the k-points of the slab's highest filled one and its lowest empty one:

```
 average (electrostatic) potential at core
       1-129.6995       2-129.7005       3-129.8732       4-129.8787       5-130.3256
       6-130.3056       7-130.4489       8-130.4348       9-130.9108      10-130.8637
      11-131.0696      12-131.0634      13-131.4060      14-131.3797      15-131.4305
      16-131.4316      17-125.3646      18-125.9108      19-125.3174      20-125.6852
      21-126.1475      22-125.6656      23-126.6726      24-127.4787      25-126.5860
      26-126.9018      27-127.4382      28-126.8679      29 -86.4015      30 -87.2280
      31 -87.6722      32 -88.9435      33 -64.2306      34 -64.5033      35 -64.5085
      36 -66.2414      37 -66.4398      38 -64.5154      39 -64.9201      40 -66.8196
      41 -66.6702      42 -64.8722      43 -65.5735      44 -65.6053      45 -65.5568
      46 -67.5381      47 -67.7634      48 -65.6970      49 -66.1072      50 -68.0653
      51 -67.8697      52 -65.9991      53 -71.5964      54 -70.9827      55 -71.6765
      56 -71.9604      57 -72.0705      58 -71.4698      59 -72.6053      60 -72.3221
      61 -73.1059      62 -73.1163      63 -72.9859      64 -72.4513

 k-point     3 :       0.5000    0.0000    0.0000
  band No.  band energies     occupation 
    194      -2.3720      2.00000
    195      -2.1705      2.00000
    196      -1.8611      1.87135
    197      -1.6175      0.00000
    198      -1.1870      0.00000
    199      -0.9993      0.00000

 k-point     4 :       0.0000    0.5000    0.0000
  band No.  band energies     occupation 
    194      -2.3356      2.00000
    195      -2.2307      2.00000
    196      -1.9212      1.99999
    197      -1.7968      0.13063
    198      -1.1628      0.00000
    199      -0.9948      0.00000
```

The potential at each atom's core, in eV, is compared with that at the same site of the crystal. The atoms marked as inner give the shift between the two zeros, and the others show how far the face's influence reaches.

| Atom | Height (Å) | In the slab | In the crystal | Shift | Inner |
| --- | --- | --- | --- | --- | --- |
| Br 53 | −9.32 | −71.596 | −69.758 | −1.839 |  |
| N 1 | −8.85 | −129.700 | −128.204 | −1.496 |  |
| N 2 | −8.36 | −129.701 | −128.156 | −1.544 |  |
| Se 33 | −8.06 | −64.231 | −62.408 | −1.823 |  |
| O 17 | −7.67 | −125.365 | −123.690 | −1.675 |  |
| Se 34 | −7.32 | −64.503 | −62.614 | −1.889 |  |
| Se 35 | −7.27 | −64.508 | −62.616 | −1.893 |  |
| Se 36 | −7.17 | −66.241 | −64.560 | −1.682 |  |
| Br 54 | −7.11 | −70.983 | −69.295 | −1.688 |  |
| N 3 | −7.04 | −129.873 | −128.096 | −1.777 |  |
| N 4 | −6.05 | −129.879 | −128.089 | −1.790 |  |
| Se 37 | −5.98 | −66.440 | −64.621 | −1.819 |  |
| O 19 | −5.56 | −125.317 | −123.592 | −1.726 |  |
| O 18 | −5.23 | −125.911 | −124.074 | −1.837 |  |
| Br 55 | −4.76 | −71.677 | −69.952 | −1.725 |  |
| Br 56 | −4.53 | −71.960 | −69.808 | −2.153 |  |
| K 29 | −4.13 | −86.401 | −84.333 | −2.068 |  |
| Se 38 | −3.77 | −64.515 | −62.357 | −2.158 |  |
| O 20 | −3.54 | −125.685 | −123.437 | −2.248 |  |
| N 5 | −3.27 | −130.326 | −128.135 | −2.191 | yes |
| N 6 | −3.00 | −130.306 | −128.106 | −2.200 | yes |
| Se 39 | −2.81 | −64.920 | −62.722 | −2.199 | yes |
| Se 40 | −2.79 | −66.820 | −64.671 | −2.149 | yes |
| Se 41 | −2.68 | −66.670 | −64.404 | −2.266 | yes |
| O 21 | −2.29 | −126.147 | −124.012 | −2.136 | yes |
| O 22 | −2.19 | −125.666 | −123.369 | −2.296 | yes |
| Se 42 | −2.11 | −64.872 | −62.669 | −2.204 | yes |
| N 7 | −1.44 | −130.449 | −127.988 | −2.461 | yes |
| N 8 | −0.87 | −130.435 | −127.972 | −2.463 | yes |
| Br 57 | −0.71 | −72.070 | −69.901 | −2.169 | yes |
| Br 58 | −0.50 | −71.470 | −69.079 | −2.391 | yes |
| K 30 | −0.32 | −87.228 | −84.692 | −2.536 | yes |
| Br 59 | 0.32 | −72.605 | −69.758 | −2.847 | yes |
| N 9 | 1.01 | −130.911 | −128.204 | −2.707 | yes |
| Se 43 | 1.20 | −65.573 | −62.408 | −3.165 | yes |
| N 10 | 1.61 | −130.864 | −128.156 | −2.708 | yes |
| Se 44 | 1.73 | −65.605 | −62.614 | −2.991 | yes |
| O 23 | 1.73 | −126.673 | −123.690 | −2.983 | yes |
| Se 45 | 2.12 | −65.557 | −62.616 | −2.941 | yes |
| Br 60 | 2.53 | −72.322 | −69.295 | −3.027 | yes |
| N 11 | 2.65 | −131.070 | −128.096 | −2.974 | yes |
| Se 46 | 2.65 | −67.538 | −64.560 | −2.978 | yes |
| N 12 | 3.12 | −131.063 | −128.089 | −2.975 | yes |
| Se 47 | 3.45 | −67.763 | −64.621 | −3.143 | yes |
| O 24 | 4.04 | −127.479 | −124.074 | −3.405 |  |
| O 25 | 4.23 | −126.586 | −123.592 | −2.994 |  |
| Br 61 | 4.55 | −73.106 | −69.952 | −3.154 |  |
| K 31 | 5.32 | −87.672 | −84.333 | −3.339 |  |
| Br 62 | 5.33 | −73.116 | −69.808 | −3.308 |  |
| Se 48 | 5.62 | −65.697 | −62.357 | −3.340 |  |
| O 26 | 6.05 | −126.902 | −123.437 | −3.465 |  |
| N 13 | 6.16 | −131.406 | −128.135 | −3.271 |  |
| N 14 | 6.41 | −131.380 | −128.106 | −3.274 |  |
| Se 50 | 6.41 | −68.065 | −64.671 | −3.394 |  |
| Se 49 | 6.64 | −66.107 | −62.722 | −3.386 |  |
| Se 51 | 6.91 | −67.870 | −64.404 | −3.465 |  |
| O 27 | 6.95 | −127.438 | −124.012 | −3.426 |  |
| O 28 | 7.30 | −126.868 | −123.369 | −3.499 |  |
| Se 52 | 7.36 | −65.999 | −62.669 | −3.331 |  |
| Br 63 | 8.61 | −72.986 | −69.901 | −3.085 |  |
| N 16 | 8.84 | −131.432 | −127.972 | −3.460 |  |
| K 32 | 8.93 | −88.944 | −84.692 | −4.252 |  |
| Br 64 | 9.18 | −72.451 | −69.079 | −3.372 |  |
| N 15 | 9.37 | −131.430 | −127.988 | −3.443 |  |

The 25 inner atoms' mean shift is −2.604 eV, with a scatter of 0.129 about a slope that, if it went on, would drop 1.41 eV from the middle to a side.

No band edges are taken from this face, since its two sides differ, and its middle holds a field of about 0.2 V/Å, in a slab 18 Å thick. Its own highest filled level lies 6.29 and 3.99 eV under the vacuum below and above.

## The (111) face

The slab has 64 atoms in 2 repeats of the crystal, and as cut is 12.3 Å thick. No thicker one was run in DFT.

This is VASP's electrostatic energy of an electron, averaged over planes, on the slab's own zero. Each pair is a height above the slab's middle in Å and the energy in eV.

```
−13.42 2.406; −12.92 2.406; −12.42 2.406; −11.92 2.406; −11.42 2.406; −10.92 2.406; −10.42 2.406; −9.92 2.406; −9.42 2.406; −8.92 2.405; −8.42 2.400; −7.92 2.371; −7.42 2.204; −6.92 1.256; −6.42 −0.651; −5.92 −1.486; −5.42 −1.312; −4.92 −1.012; −4.42 −0.788; −3.92 −2.150; −3.42 −6.689; −2.92 −9.041; −2.42 −6.403; −1.92 −0.624; −1.42 −0.497; −0.92 −1.628; −0.42 −3.477; 0.08 −4.785; 0.58 −3.410; 1.08 −1.237; 1.58 0.092; 2.08 −1.698; 2.58 −5.473; 3.08 −7.309; 3.58 −5.194; 4.08 −2.124; 4.58 −0.834; 5.08 −0.112; 5.58 −0.392; 6.08 −0.919; 6.58 0.991; 7.08 2.204; 7.58 2.407; 8.08 2.442; 8.58 2.448; 9.08 2.450; 9.58 2.450; 10.08 2.450; 10.58 2.450; 11.08 2.450; 11.58 2.450; 12.08 2.450; 12.58 2.450; 13.08 2.450; 13.58 2.450
```

The vacuum level, read 1.5 Å from the cell's edge, is 2.406 eV below the slab and 2.450 above it. It changes by 0.000 eV over the next 0.7 Å inward.

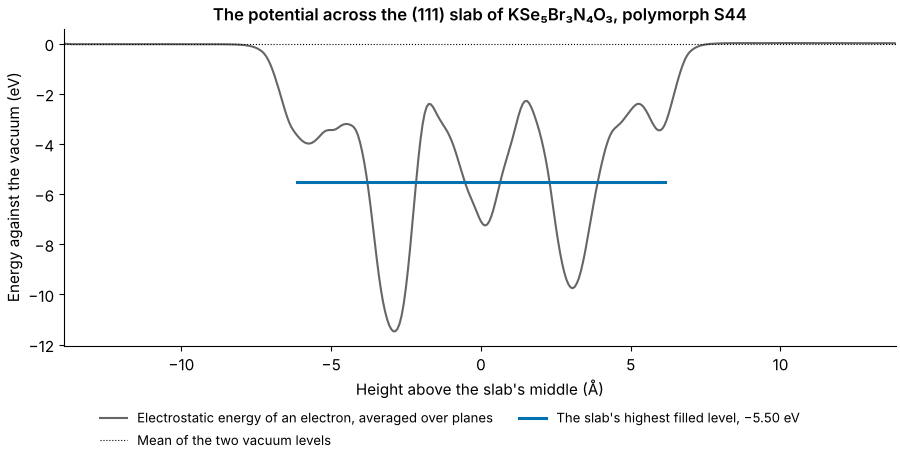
The potential across the (111) slab in r²SCAN+rVV10, with the slab's own highest filled level.

VASP printed the potential at each atom's core, and the levels at the k-points of the slab's highest filled one and its lowest empty one:

```
 average (electrostatic) potential at core
       1-131.7394       2-131.7487       3-131.2337       4-131.4142       5-131.4020
       6-131.2390       7-131.4480       8-131.4762       9-131.0992      10-131.1560
      11-131.0946      12-131.1231      13-131.1143      14-131.1016      15-131.5730
      16-131.6047      17-127.2034      18-127.3938      19-126.7888      20-126.9725
      21-126.8668      22-126.8004      23-126.8625      24-127.2163      25-126.2712
      26-126.5292      27-126.3641      28-126.1566      29 -88.6992      30 -87.4933
      31 -87.7473      32 -88.3223      33 -65.9888      34 -66.0042      35 -67.9615
      36 -65.7494      37 -66.0042      38 -66.0285      39 -67.7708      40 -67.8807
      41 -67.8000      42 -65.6695      43 -65.8993      44 -65.8060      45 -67.7759
      46 -65.5301      47 -65.7781      48 -65.7729      49 -67.2086      50 -67.5844
      51 -67.4236      52 -65.2950      53 -73.0534      54 -73.0915      55 -72.4286
      56 -73.0744      57 -73.3789      58 -72.5261      59 -72.9301      60 -72.9744
      61 -71.9164      62 -72.7789      63 -72.9946      64 -72.1321

 k-point     3 :       0.0000    0.5000    0.0000
  band No.  band energies     occupation 
    194      -3.3547      2.00000
    195      -3.2867      2.00000
    196      -3.0758      2.00000
    197      -1.5782      0.00000
    198      -1.4682      0.00000
    199      -1.0859      0.00000
```

The potential at each atom's core, in eV, is compared with that at the same site of the crystal. The atoms marked as inner give the shift between the two zeros, and the others show how far the face's influence reaches.

| Atom | Height (Å) | In the slab | In the crystal | Shift | Inner |
| --- | --- | --- | --- | --- | --- |
| N 2 | −6.67 | −131.749 | −128.204 | −3.545 |  |
| N 1 | −6.10 | −131.739 | −128.156 | −3.583 |  |
| Br 53 | −6.07 | −73.053 | −69.758 | −3.296 |  |
| Br 54 | −5.92 | −73.091 | −69.808 | −3.284 |  |
| Se 33 | −5.29 | −65.989 | −62.722 | −3.267 |  |
| Se 34 | −5.04 | −66.004 | −62.616 | −3.388 |  |
| K 29 | −4.78 | −88.699 | −84.692 | −4.007 |  |
| O 17 | −4.21 | −127.203 | −124.012 | −3.192 |  |
| O 18 | −4.11 | −127.394 | −124.074 | −3.320 |  |
| O 19 | −3.63 | −126.789 | −123.437 | −3.352 |  |
| O 20 | −3.31 | −126.972 | −123.690 | −3.282 |  |
| Se 35 | −3.30 | −67.962 | −64.621 | −3.341 |  |
| Se 36 | −3.29 | −65.749 | −62.408 | −3.341 |  |
| Br 55 | −3.19 | −72.429 | −69.079 | −3.350 |  |
| N 3 | −3.06 | −131.234 | −127.988 | −3.246 |  |
| Se 37 | −3.04 | −66.004 | −62.614 | −3.390 |  |
| Se 38 | −3.02 | −66.028 | −62.669 | −3.360 |  |
| Se 40 | −2.89 | −67.881 | −64.671 | −3.210 |  |
| Se 39 | −2.86 | −67.771 | −64.404 | −3.366 |  |
| N 5 | −2.71 | −131.402 | −128.089 | −3.313 |  |
| Se 41 | −2.69 | −67.800 | −64.560 | −3.240 |  |
| N 4 | −2.58 | −131.414 | −128.096 | −3.318 |  |
| Se 42 | −2.57 | −65.669 | −62.357 | −3.312 |  |
| O 21 | −2.43 | −126.867 | −123.592 | −3.275 |  |
| N 6 | −2.35 | −131.239 | −127.972 | −3.267 |  |
| O 22 | −1.24 | −126.800 | −123.369 | −3.431 | yes |
| Br 56 | −1.11 | −73.074 | −69.901 | −3.173 | yes |
| Br 57 | −1.00 | −73.379 | −69.952 | −3.427 | yes |
| N 7 | −0.71 | −131.448 | −128.106 | −3.342 | yes |
| N 8 | −0.29 | −131.476 | −128.135 | −3.341 | yes |
| Br 58 | −0.20 | −72.526 | −69.295 | −3.231 | yes |
| N 9 | −0.12 | −131.099 | −128.156 | −2.943 | yes |
| Br 59 | −0.12 | −72.930 | −69.758 | −3.172 | yes |
| N 10 | 0.01 | −131.156 | −128.204 | −2.952 | yes |
| K 30 | 0.12 | −87.493 | −84.333 | −3.160 | yes |
| K 31 | 0.63 | −87.747 | −84.692 | −3.055 | yes |
| Br 60 | 0.63 | −72.974 | −69.808 | −3.166 | yes |
| Se 43 | 0.70 | −65.899 | −62.722 | −3.178 | yes |
| Se 44 | 0.85 | −65.806 | −62.616 | −3.190 | yes |
| O 23 | 1.78 | −126.862 | −124.012 | −2.851 | yes |
| O 24 | 1.91 | −127.216 | −124.074 | −3.143 | yes |
| Br 61 | 2.41 | −71.916 | −69.079 | −2.837 |  |
| O 25 | 2.56 | −126.271 | −123.437 | −2.834 |  |
| Se 45 | 2.71 | −67.776 | −64.621 | −3.155 |  |
| Se 46 | 2.75 | −65.530 | −62.408 | −3.122 |  |
| O 26 | 2.80 | −126.529 | −123.690 | −2.839 |  |
| Se 47 | 2.89 | −65.778 | −62.614 | −3.164 |  |
| Se 48 | 2.96 | −65.773 | −62.669 | −3.104 |  |
| Se 49 | 3.15 | −67.209 | −64.404 | −2.804 |  |
| Se 50 | 3.20 | −67.584 | −64.671 | −2.913 |  |
| N 11 | 3.20 | −131.095 | −127.988 | −3.107 |  |
| N 12 | 3.46 | −131.123 | −128.096 | −3.027 |  |
| Se 52 | 3.46 | −65.295 | −62.357 | −2.938 |  |
| Se 51 | 3.56 | −67.424 | −64.560 | −2.864 |  |
| O 27 | 3.78 | −126.364 | −123.592 | −2.772 |  |
| N 14 | 4.02 | −131.102 | −127.972 | −3.130 |  |
| N 13 | 4.32 | −131.114 | −128.089 | −3.026 |  |
| O 28 | 4.77 | −126.157 | −123.369 | −2.787 |  |
| Br 62 | 4.81 | −72.779 | −69.901 | −2.878 |  |
| Br 63 | 5.05 | −72.995 | −69.952 | −3.043 |  |
| N 15 | 5.83 | −131.573 | −128.106 | −3.467 |  |
| Br 64 | 5.99 | −72.132 | −69.295 | −2.837 |  |
| N 16 | 6.03 | −131.605 | −128.135 | −3.470 |  |
| K 32 | 6.17 | −88.322 | −84.333 | −3.989 |  |

The 16 inner atoms' mean shift is −3.172 eV, with a scatter of 0.127 about a slope that, if it went on, would drop 0.67 eV from the middle to a side.

No band edges are taken from this face, since its two sides differ, and its middle holds a field of about 0.1 V/Å, in a slab 12 Å thick. Its own highest filled level lies 5.48 and 5.53 eV under the vacuum below and above.

## Limits

The faces are clean and in vacuum. Water, adsorbates or another termination add dipoles, which would move these levels. Spin–orbit coupling is left out, and would move an edge that lies on a heavy element. (001) gives no band edges, since its two sides differ, and its middle holds a field of about 0.05 V/Å, in a slab 25 Å thick. (010) gives no band edges, since its two sides differ, and its middle holds a field of about 0.2 V/Å, in a slab 18 Å thick. (111) gives no band edges, since its two sides differ, and its middle holds a field of about 0.1 V/Å, in a slab 12 Å thick.
